# Isotope shifts of the vibrations: Na9CaCu9Hg6Pd2Br36, polymorph F1

The nominal charges in Na9CaCu9Hg6Pd2Br36 are Na +1, Ca +2, Cu +1, Hg +2, Pd +2 and Br -1.

The state of this polymorph that was run is F1-1.

The modes are from r²SCAN+rVV10, in our DFT code.

Changing an isotope changes the masses and leaves the force constants alone, so the shifts show which atoms each line belongs to. The dynamical matrix was built again from the force constants that were calculated for the vibrations at Γ, with each of the elements below in turn given another mass, and modes were paired by the overlap of their eigenvectors. A star marks a pair whose squared overlap is under 0.7, where the new mass mixes neighbouring modes and the shift means little. The masses are physical constants.

| Element | Usual mass (amu) | Substituted mass (amu) |
| --- | --- | --- |
| Ca | 40.078 | 43.955 |
| Cu | 63.546 | 64.928 |
| Br | 79.904 | 80.916 |

| cm⁻¹ | Symmetry | Ca's share (%), and shift with ⁴⁴Ca (cm⁻¹) | Cu's share (%), and shift with ⁶⁵Cu (cm⁻¹) | Br's share (%), and shift with ⁸¹Br (cm⁻¹) |
| --- | --- | --- | --- | --- |
| 12.3 | A | 0, 0.00 | 37, -0.05 | 22, -0.02 |
| 16.9 | A | 0, 0.00 | 11, -0.02 | 26, -0.03 |
| 18.5 | A | 0, 0.00 | 24, -0.05 | 19, -0.02 |
| 21.2 | A | 0, 0.00 | 10, -0.02 | 29, -0.04 |
| 23.0 | A | 0, 0.00 | 11, -0.03 | 64, -0.09 |
| 23.9 | A | 0, 0.00 | 15, -0.04 | 36, -0.05 |
| 24.6 | A | 0, 0.00 | 27, -0.07 | 31, -0.05 |
| 25.9 | A | 0, 0.00 | 24, -0.07 | 27, -0.04 |
| 27.2 | A | 0, 0.00 | 26, -0.08 | 33, -0.06 |
| 27.9 | A | 0, 0.00 | 7, -0.02 | 35, -0.06 |
| 28.5 | A | 0, 0.00 | 14, -0.04 | 38, -0.07 |
| 29.3 | A | 0, 0.00 | 19, -0.06 | 48, -0.09 |
| 29.7 | A | 0, 0.00 | 20, -0.06 | 41, -0.08 |
| 31.0 | A | 0, 0.00 | 17, -0.06 | 39, -0.08 |
| 31.8 | A | 1, -0.02 | 15, -0.05 | 44, -0.09 |
| 32.6 | A | 1, -0.01 | 20, -0.07 | 44, -0.09 |
| 33.1 | A | 0, 0.00 | 13, -0.05 | 53, -0.11 |
| 33.9 | A | 0, 0.00 | 27, -0.10 | 40, -0.09 |
| 34.7 | A | 0, 0.00 | 24, -0.09 | 39, -0.09 |
| 35.2 | A | 0, 0.00 | 23, -0.09 | 42, -0.09 |
| 36.1 | A | 0, 0.00 | 22, -0.08 | 56, -0.13 |
| 36.9 | A | 0, 0.00 | 19, -0.08 | 50, -0.12 |
| 37.1 | A | 0, -0.01 | 19, -0.08 | 54, -0.13 |
| 37.6 | A | 1, -0.01 | 10, -0.04 | 56, -0.13 |
| 38.0 | A | 0, 0.00 | 21, -0.09 | 52, -0.12 |
| 38.6 | A | 1, -0.02 | 15, -0.06 | 59, -0.14 |
| 39.1 | A | 0, -0.01 | 16, -0.07 | 52, -0.13 |
| 39.4 | A | 0, 0.00 | 20, -0.08 | 48, -0.12 |
| 40.6 | A | 0, -0.01 | 17, -0.07 | 52, -0.13 |
| 41.6 | A | 1, -0.01 | 23, -0.10 | 46, -0.12 |
| 42.1 | A | 1, -0.03 | 25, -0.11 | 49, -0.13 |
| 42.2 | A | 1, -0.02 | 17, -0.08 | 56, -0.15 |
| 43.4 | A | 1, -0.03 | 19, -0.09 | 57, -0.15 |
| 43.9 | A | 0, -0.01 | 13, -0.06 | 65, -0.18 |
| 44.7 | A | 1, -0.02 | 24, -0.12 | 59, -0.17 |
| 45.4 | A | 1, -0.03 | 18, -0.09 | 63, -0.18 |
| 45.9 | A | 0, 0.00 | 18, -0.09 | 65, -0.19 |
| 47.3 | A | 0, -0.01 | 18, -0.10 | 64, -0.19 |
| 48.4 | A | 1, -0.02 | 22, -0.12 | 55, -0.17 |
| 49.3 | A | 2, -0.05 | 19, -0.10 | 66, -0.21 |
| 49.7 | A | 1, -0.02 | 19, -0.11 | 64, -0.20 |
| 50.0 | A | 1, -0.02 | 17, -0.09 | 75, -0.23 |
| 50.6 | A | 0, 0.00 | 25, -0.14 | 63, -0.20 |
| 51.1 | A | 1, -0.02 | 18, -0.10 | 64, -0.21 |
| 52.1 | A | 1, -0.02 | 20, -0.11 | 67, -0.22 |
| 52.8 | A | 0, 0.00 | 15, -0.09 | 71, -0.24 |
| 53.5 | A | 1, -0.02 | 21, -0.12 | 67, -0.23 |
| 54.3 | A | 0, 0.00 | 20, -0.12 | 68, -0.23 |
| 54.7 | A | 1, -0.03 | 18, -0.10 | 70, -0.24 |
| 55.4 | A | 0, 0.00 | 22, -0.13 | 64, -0.22 |
| 57.1 | A | 1, -0.04 | 11, -0.07 | 71, -0.25 |
| 58.0 | A | 0, 0.00 | 22, -0.14 | 68, -0.25 |
| 58.4 | A | 0, -0.01 | 20, -0.12 | 66, -0.24 |
| 59.2 | A | 0, 0.00 | 15, -0.09 | 71, -0.27 |
| 61.2 | A | 1, -0.02 | 13, -0.10 | 70, -0.27 |
| 61.5 | A | 0, -0.01 | 14, -0.09 | 74, -0.28 |
| 63.0 | A | 1, -0.03 | 9, -0.06 | 72, -0.29 |
| 64.9 | A | 1, -0.02 | 13, -0.09 | 74, -0.30 |
| 65.6 | A | 1, -0.02 | 7, -0.05 | 76, -0.31 |
| 66.0 | A | 1, -0.02 | 16, -0.12 | 72, -0.30 |
| 67.0 | A | 1, -0.02 | 10, -0.08 | 75, -0.32 |
| 67.3 | A | 1, -0.03 | 12, -0.09 | 71, -0.30 |
| 68.3 | A | 0, -0.01 | 15, -0.11 | 76, -0.32 |
| 69.1 | A | 1, -0.02 | 19, -0.14 | 68, -0.30 |
| 70.4 | A | 2, -0.06 | 8, -0.06 | 79, -0.35 |
| 71.2 | A | 1, -0.04 | 15, -0.12 | 69, -0.31 |
| 71.9 | A | 1, -0.05 | 8, -0.06 | 80, -0.36 |
| 73.4 | A | 2, -0.08 | 3, -0.03 | 82, -0.38 |
| 74.3 | A | 0, 0.00 | 11, -0.09 | 72, -0.34 |
| 75.3 | A | 3, -0.11 | 10, -0.08 | 75, -0.36 |
| 75.6 | A | 1, -0.03 | 12, -0.10 | 80, -0.38 |
| 77.3 | A | 0, -0.02 | 9, -0.07 | 83, -0.40 |
| 78.1 | A | 1, -0.05 | 11, -0.09 | 79, -0.39 |
| 79.7 | A | 1, -0.05 | 8, -0.07 | 78, -0.39 |
| 81.0 | A | 1, -0.03 | 10, -0.09 | 79, -0.40 |
| 82.8 | A | 0, -0.02 | 12, -0.11 | 77, -0.40 |
| 84.8 | A | 1, -0.03 | 8, -0.07 | 83, -0.44 |
| 85.5 | A | 0, -0.01 | 9, -0.09 | 78, -0.42 |
| 86.8 | A | 0, -0.02 | 15, -0.14 | 75, -0.41 |
| 87.2 | A | 0, 0.00 | 9, -0.08 | 80, -0.44 |
| 88.5 | A | 1, -0.03 | 8, -0.08 | 79, -0.44 |
| 89.7 | A | 1, -0.03 | 14, -0.14 | 75, -0.42 |
| 91.0 | A | 1, -0.03 | 12, -0.11 | 79, -0.45 |
| 92.3 | A | 0, 0.00 | 5, -0.06 | 73, -0.42 |
| 93.5 | A | 0, 0.00 | 17, -0.17 | 68, -0.40 |
| 94.1 | A | 0, -0.02 | 14, -0.14 | 72, -0.42 |
| 94.5 | A | 1, -0.03 | 13, -0.13 | 67, -0.40 |
| 96.0 | A | 1, -0.04 | 8, -0.08 | 80, -0.48 |
| 97.5 | A | 1, -0.04 | 8, -0.08 | 73, -0.45 |
| 98.5 | A | 0, -0.02 | 15, -0.15 | 70, -0.43 |
| 100.2 | A | 0, -0.01 | 14, -0.16 | 74, -0.47 |
| 101.6 | A | 1, -0.03 | 7, -0.07 | 78, -0.50 |
| 102.7 | A | 0, -0.01 | 9, -0.10 | 69, -0.44 |
| 104.6 | A | 0, -0.01 | 8, -0.09 | 62, -0.41 |
| 105.2 | A | 0, -0.01 | 10, -0.11 | 74, -0.49 |
| 106.0 | A | 0, -0.02 | 10, -0.12 | 78, -0.52 |
| 106.6 | A | 0, -0.01 | 12, -0.13 | 71, -0.47 |
| 107.8 | A | 0, 0.00 | 15, -0.17 | 67, -0.45 |
| 108.2 | A | 0, -0.01 | 9, -0.10 | 55, -0.37 |
| 109.8 | A | 0, 0.00 | 5, -0.06 | 86, -0.59 |
| 111.5 | A | 0, -0.01 | 21, -0.25 | 69, -0.48 |
| 111.7 | A | 0, -0.01 | 14, -0.17 | 75, -0.53 |
| 114.4 | A | 0, -0.01 | 5, -0.07 | 76, -0.54 |
| 117.0 | A | 0, 0.00 | 11, -0.15 | 72, -0.53 |
| 117.5 | A | 0, -0.02 | 10, -0.13 | 81, -0.60 |
| 118.2 | A | 1, -0.03 | 8, -0.09 | 77, -0.57 |
| 120.5 | A | 0, 0.00 | 23, -0.30 | 61, -0.46 |
| 122.1 | A | 0, 0.00 | 14, -0.18 | 74, -0.56 |
| 124.4 | A | 0, 0.00 | 6, -0.08 | 60, -0.47 |
| 126.8 | A | 0, -0.01 | 21, -0.29 | 62, -0.50 |
| 127.3 | A | 0, -0.01 | 10, -0.13 | 53, -0.43 |
| 128.8 | A | 0, 0.00 | 4, -0.06 | 60, -0.48 |
| 131.4 | A | 0, -0.02 | 10, -0.15 | 77, -0.64 |
| 131.6 | A | 0, -0.02 | 7, -0.10 | 55, -0.45 |
| 134.7 | A | 0, -0.02 | 22, -0.33 | 62, -0.53 |
| 134.8 | A | 0, -0.01 | 4, -0.07 | 34, -0.31 |
| 135.7 | A | 0, -0.01 | 14, -0.19 | 63, -0.53 |
| 137.0 | A | 0, -0.01 | 5, -0.07 | 58, -0.49 |
| 138.4 | A | 0, -0.01 | 14, -0.21 | 73, -0.64 |
| 139.9 | A | 1, -0.04 | 18, -0.28 | 52, -0.45 |
| 141.4 | A | 0, 0.00 | 15, -0.23 | 61, -0.55 |
| 142.5 | A | 0, -0.01 | 16, -0.25 | 59, -0.61 |
| 142.7 | A | 0, 0.00 | 5, -0.08 | 61, -0.46 |
| 144.2 | A | 2, -0.16 | 17, -0.26 | 69, -0.63 |
| 144.8 | A | 1, -0.04 | 12, -0.17 | 79, -0.71 |
| 146.2 | A | 0, -0.02 | 8, -0.13 | 37, -0.34 |
| 148.2 | A | 1, -0.07 | 16, -0.26 | 59, -0.55 |
| 148.8 | A | 0, -0.03 | 18, -0.28 | 59, -0.55 |
| 150.5 | A | 0, -0.02 | 17, -0.31 | 61, -0.58 |
| 151.1 | A | 1, -0.05 | 19, -0.28 | 67, -0.64 |
| 151.8 | A | 1, -0.05 | 15, -0.24 | 58, -0.54 |
| 153.1 | A | 0, 0.00 | 24, -0.43 | 47, -0.45 |
| 153.8 | A | 1, -0.07 | 18, -0.28 | 53, -0.51 |
| 154.8 | A | 1, -0.07 | 16, -0.25 | 52, -0.51 |
| 155.8 | A | 0, -0.02 | 13, -0.24 | 54, -0.54 |
| 156.1 | A | 2, -0.17 | 9, -0.12 | 30, -0.27 |
| 157.9 | A | 0, 0.00 | 18, -0.30 | 60, -0.59 |
| 160.1 | A | 0, -0.01 | 9, -0.17 | 38, -0.40 |
| 160.6 | A | 0, -0.01 | 15, -0.26 | 40, -0.40 |
| 161.5 | A | 1, -0.12 | 7, -0.12 | 37, -0.37 |
| 162.9 | A | 0, -0.04 | 11, -0.20 | 59, -0.61 |
| 163.2 | A | 0, -0.03 | 5, -0.09 | 36, -0.37 |
| 164.5 | A | 1, -0.06 | 4, -0.08 | 41, -0.45 |
| 165.2 | A | 1, -0.05 | 12, -0.22 | 52, -0.56 |
| 166.1 | A | 1, -0.06 | 11, -0.19 | 53, -0.51 |
| 166.4 | A | 1, -0.04 | 8, -0.16 | 53, -0.55 |
| 167.3 | A | 1, -0.07 | 9, -0.17 | 36, -0.39 |
| 168.0 | A | 0, -0.04 | 14, -0.26 | 57, -0.58 |
| 169.1 | A | 1, -0.11 | 15, -0.26 | 64, -0.67 |
| 169.7 | A | 0, -0.03 | 16, -0.28 | 53, -0.55 |
| 170.6 | A | 0, -0.02 | 16, -0.27 | 44, -0.48 |
| 171.5 | A | 2, -0.14 | 13, -0.25 | 38, -0.41 |
| 173.1 | A | 0, -0.03 | 5, -0.09 | 35, -0.39 |
| 173.7 | A | 0, -0.02 | 22, -0.38 | 51, -0.53 |
| 175.4 | A | 0, -0.02 | 11, -0.21 | 60, -0.65 |
| 176.5 | A | 0, -0.02 | 15, -0.26 | 39, -0.43 |
| 177.6 | A | 0, -0.03 | 12, -0.23 | 38, -0.42 |
| 179.2 | A | 0, 0.00 | 31, -0.58 | 52, -0.58 |
| 181.2 | A | 0, -0.01 | 8, -0.18 | 63, -0.76 |
| 181.6 | A | 1, -0.07 | 21, -0.36 | 42, -0.46 |
| 182.8 | A | 1, -0.12 | 22, -0.45 | 52, -0.57 |
| 184.8 | A | 1, -0.15 | 15, -0.29 | 51, -0.58 |
| 185.6 | A | 0, -0.01 | 44, -0.87 | 44, -0.52 |
| 186.8 | A | 0, -0.06 | 43, -0.87 | 49, -0.58 |
| 187.5 | A | 1, -0.10 | 6, -0.11 | 22, -0.25 |
| 188.1 | A | 1, -0.14 | 19, -0.45 | 43, -0.58 |
| 188.5 | A | 1, -0.14 | 16, -0.23 | 41, -0.39 |
| 191.5 | A | 0, -0.04 | 35, -0.74 | 46, -0.56 |
| 192.9 | A | 2, -0.37 | 12, -0.23 | 33, -0.39 |
| 194.3 | A | 0, -0.10 | 15, -0.38 | 33, -0.41 |
| 195.9 | A | 1, 0.29* | 32, -0.62 | 45, -0.55 |
| 197.3 | A | 1, 0.01 | 27, -0.53 | 41, -0.50 |
| 199.1 | A | 24, -3.71* | 2, -0.04 | 30, -0.38 |
| 199.9 | A | 0, -0.04 | 8, -0.14 | 25, -0.31 |
| 203.2 | A | 36, -1.90 | 2, -0.05 | 26, -0.34 |
| 205.4 | A | 2, -0.27 | 44, -0.94 | 51, -0.65 |
| 206.5 | A | 1, -0.12 | 0, -0.01 | 53, -0.68 |
| 213.9 | A | 47, -5.78* | 2, -0.04 | 33, -0.66* |
| 214.4 | A | 19, -0.10 | 1, -0.03 | 53, -0.49* |
| 218.5 | A | 69, -6.75 | 0, -0.01 | 17, -0.24 |
| 226.0 | A | 5, -0.39 | 1, -0.01 | 43, -0.62 |
| 226.8 | A | 1, -0.05 | 1, -0.03 | 38, -0.54 |
| 227.2 | A | 3, -0.19 | 0, 0.00 | 47, -0.66 |
| 232.2 | A | 0, -0.01 | 4, -0.09 | 35, -0.51 |
| 235.8 | A | 1, -0.06 | 3, -0.08 | 37, -0.54 |
| 245.5 | A | 0, -0.01 | 0, 0.00 | 57, -0.88 |

For a small change of mass, or a mode that the element dominates, and unless the mode mixes with a near one of its own symmetry, a shift is close to ω[√(1 − s(1 − m/m′)) − 1], where m and m′ are the two masses and s is the element's share of the kinetic energy. That is exact for a diatomic molecule, and for any mode to first order in the change of mass. For the mode at 219 cm⁻¹ (A) with ⁴⁴Ca that is 218.5 × [√(1 − 0.692 × 0.0882) − 1] = -6.77 cm⁻¹, against -6.75 from the whole matrix. The shifts are harmonic, and leave out the change of volume and the disorder of a mixture of isotopes.

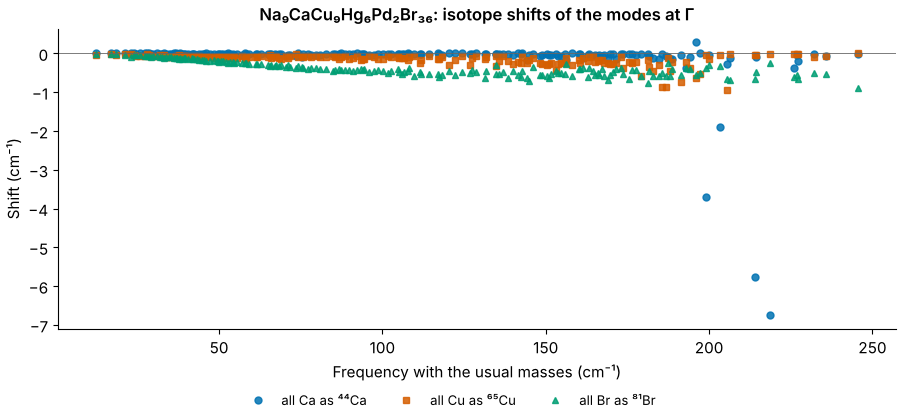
How far each real mode at Γ of polymorph F1 of Na9CaCu9Hg6Pd2Br36 moves when all atoms of one element are given another isotope's mass.
